# Valence photoemission: Co12PbO19, polymorph S1 (part 2 of 2)

Calculated with VASP (r²SCAN).

The nominal charges in Co12PbO19 are Co +3, Pb +2 and O -2.

## Co2O3, a competing phase

The peaks at 1.5 keV are below. A peak's place in LAK is the energy that has the same share of the electrons above it.

| Phase | Binding energy (eV) | In LAK (eV) | Height (b/eV per atom) | Made of |
| --- | --- | --- | --- | --- |
| Co2O3 | 0.8 ± <0.1 | 0.8 | 803 | Co d 95% |
| Co2O3 | 5.4 ± 0.3 | 5.1 | 209 | Co d 70%, O p 16% |
| Co2O3 | 19.7 ± 0.2 | 19.9 | 1010 | O s 93% |

## Co3O4, a competing phase

In r²SCAN, on a 6×6×6 mesh, the highest filled level is at 6.6600 eV. The settings and the last cycles are below, and then, as a sample of VASP's projections, those of the highest filled band of spin up at the first k-point. The atoms are 8 O, 6 Co, in that order.

```
ENCUT = 500
ISMEAR = 0
SIGMA = 0.03
ISPIN = 2
METAGGA = R2SCAN
LORBIT = 1
RWIGS = 0.85 1.26

       N       E                     dE             d eps       ncg     rms          rms(c)
DAV:  17    -0.153348115224E+03   -0.57440E-04   -0.21338E-04  9600   0.334E-01    0.287E-02
DAV:  18    -0.153348124834E+03   -0.96104E-05   -0.39337E-05  5376   0.146E-01
   1 F= -.15334812E+03 E0= -.15334812E+03  d E =-.578246E-15  mag=     5.9999

band    78 # energy    5.96475988 # occ.  1.00000000
ion      s     py     pz     px    dxy    dyz    dz2    dxz  x2-y2  fy3x2   fxyz   fyz2    fz3   fxz2   fzx2    fx3    tot
    1  0.000  0.005  0.000  0.005  0.000  0.000  0.000  0.000  0.000  0.000  0.000  0.000  0.000  0.000  0.000  0.000  0.011
    2  0.000  0.000  0.006  0.000  0.000  0.000  0.000  0.000  0.000  0.000  0.000  0.000  0.000  0.000  0.000  0.000  0.006
    3  0.000  0.000  0.006  0.000  0.000  0.000  0.000  0.000  0.000  0.000  0.000  0.000  0.000  0.000  0.000  0.000  0.006
    4  0.000  0.005  0.000  0.005  0.000  0.000  0.000  0.000  0.000  0.000  0.000  0.000  0.000  0.000  0.000  0.000  0.011
    5  0.000  0.000  0.006  0.000  0.000  0.000  0.000  0.000  0.000  0.000  0.000  0.000  0.000  0.000  0.000  0.000  0.006
    6  0.000  0.005  0.000  0.005  0.000  0.000  0.000  0.000  0.000  0.000  0.000  0.000  0.000  0.000  0.000  0.000  0.011
    7  0.000  0.005  0.000  0.005  0.000  0.000  0.000  0.000  0.000  0.000  0.000  0.000  0.000  0.000  0.000  0.000  0.011
    8  0.000  0.000  0.006  0.000  0.000  0.000  0.000  0.000  0.000  0.000  0.000  0.000  0.000  0.000  0.000  0.000  0.006
    9  0.010  0.000  0.000  0.000  0.158  0.001  0.000  0.001  0.000  0.000  0.000  0.000  0.000  0.000  0.000  0.000  0.168
   10  0.000  0.000  0.000  0.000  0.000  0.138  0.000  0.139  0.000  0.000  0.000  0.000  0.000  0.000  0.000  0.000  0.277
   11  0.010  0.000  0.000  0.000  0.158  0.001  0.000  0.001  0.000  0.000  0.000  0.000  0.000  0.000  0.000  0.000  0.169
   12  0.000  0.000  0.000  0.000  0.000  0.139  0.000  0.138  0.000  0.000  0.000  0.000  0.000  0.000  0.000  0.000  0.277
   13  0.000  0.001  0.000  0.001  0.000  0.000  0.000  0.000  0.000  0.000  0.000  0.000  0.000  0.000  0.000  0.000  0.002
   14  0.000  0.001  0.000  0.001  0.000  0.000  0.000  0.000  0.000  0.000  0.000  0.000  0.000  0.000  0.000  0.000  0.002
tot    0.019  0.023  0.023  0.023  0.316  0.278  0.000  0.278  0.000  0.000  0.000  0.000  0.000  0.000  0.000  0.000  0.963
```

In LAK, on a 6×6×6 mesh, the highest filled level is at 6.9901 eV. The settings and the last cycles are below, and then, as a sample of VASP's projections, those of the highest filled band of spin up at the first k-point. The atoms are 8 O, 6 Co, in that order.

```
ENCUT = 500
ISMEAR = 0
SIGMA = 0.03
ISPIN = 2
METAGGA = LAK
LORBIT = 1
RWIGS = 0.85 1.26

       N       E                     dE             d eps       ncg     rms          rms(c)
DAV:  19    -0.311189750872E+02   -0.23501E-04   -0.23035E-05  5216   0.949E-02    0.704E-03
DAV:  20    -0.311189852873E+02   -0.10200E-04   -0.87720E-06  4608   0.720E-02
   1 F= -.31118985E+02 E0= -.31118985E+02  d E =-.112282E-78  mag=     6.0000

band    78 # energy    6.04547435 # occ.  1.00000000
ion      s     py     pz     px    dxy    dyz    dz2    dxz  x2-y2  fy3x2   fxyz   fyz2    fz3   fxz2   fzx2    fx3    tot
    1  0.000  0.000  0.040  0.000  0.000  0.000  0.000  0.000  0.000  0.000  0.000  0.000  0.000  0.000  0.000  0.000  0.040
    2  0.000  0.005  0.045  0.001  0.000  0.000  0.000  0.000  0.000  0.000  0.000  0.000  0.000  0.000  0.000  0.000  0.051
    3  0.000  0.001  0.045  0.005  0.000  0.000  0.000  0.000  0.000  0.000  0.000  0.000  0.000  0.000  0.000  0.000  0.051
    4  0.000  0.007  0.051  0.007  0.000  0.000  0.000  0.000  0.000  0.000  0.000  0.000  0.000  0.000  0.000  0.000  0.066
    5  0.000  0.001  0.045  0.005  0.000  0.000  0.000  0.000  0.000  0.000  0.000  0.000  0.000  0.000  0.000  0.000  0.051
    6  0.000  0.007  0.051  0.007  0.000  0.000  0.000  0.000  0.000  0.000  0.000  0.000  0.000  0.000  0.000  0.000  0.066
    7  0.000  0.000  0.040  0.000  0.000  0.000  0.000  0.000  0.000  0.000  0.000  0.000  0.000  0.000  0.000  0.000  0.040
    8  0.000  0.005  0.045  0.001  0.000  0.000  0.000  0.000  0.000  0.000  0.000  0.000  0.000  0.000  0.000  0.000  0.051
    9  0.000  0.000  0.002  0.000  0.000  0.000  0.000  0.000  0.000  0.000  0.000  0.000  0.005  0.000  0.000  0.000  0.007
   10  0.000  0.000  0.002  0.000  0.000  0.000  0.000  0.000  0.000  0.000  0.000  0.000  0.004  0.000  0.000  0.000  0.006
   11  0.000  0.000  0.002  0.000  0.000  0.000  0.000  0.000  0.000  0.000  0.000  0.000  0.005  0.000  0.000  0.000  0.007
   12  0.000  0.000  0.002  0.000  0.000  0.000  0.000  0.000  0.000  0.000  0.000  0.000  0.005  0.000  0.000  0.000  0.008
   13 -0.000  0.000  0.010  0.000  0.211  0.004  0.000  0.004  0.000  0.000  0.000  0.000  0.001  0.000  0.000  0.000  0.231
   14 -0.000  0.000  0.010  0.000  0.211  0.004  0.000  0.004  0.000  0.000  0.000  0.000  0.001  0.000  0.000  0.000  0.231
tot    0.000  0.026  0.391  0.026  0.422  0.008  0.000  0.008  0.000  0.000  0.000  0.001  0.021  0.001  0.000  0.000  0.907
```

The filled states of r²SCAN, per eV and atom, summed from VASP's projections with a Gaussian of standard deviation 0.15 eV, and the two spectra in barns per eV and atom, are below. Rows with next to no filled states are left out.

| Binding energy (eV) | O s | O p | O d | Co s | Co p | Co d | Co f | At 1.5 keV | At 6 keV |
| --- | --- | --- | --- | --- | --- | --- | --- | --- | --- |
| -0.4 | 0.000 | 0.000 | 0.000 | 0.000 | 0.000 | 0.002 | 0.000 | 19 | 0.0953 |
| -0.2 | 0.000 | 0.008 | 0.000 | 0.000 | 0.001 | 0.050 | 0.000 | 76.6 | 0.39 |
| 0.0 | 0.001 | 0.049 | 0.001 | 0.002 | 0.005 | 0.293 | 0.002 | 202 | 1.04 |
| 0.2 | 0.002 | 0.120 | 0.001 | 0.006 | 0.012 | 0.709 | 0.004 | 374 | 1.96 |
| 0.4 | 0.003 | 0.169 | 0.002 | 0.010 | 0.019 | 1.010 | 0.005 | 539 | 2.83 |
| 0.6 | 0.002 | 0.164 | 0.002 | 0.011 | 0.019 | 1.183 | 0.004 | 682 | 3.53 |
| 0.8 | 0.002 | 0.158 | 0.003 | 0.013 | 0.015 | 1.612 | 0.004 | 785 | 3.98 |
| 1.0 | 0.002 | 0.143 | 0.004 | 0.014 | 0.013 | 1.653 | 0.004 | 759 | 3.8 |
| 1.2 | 0.001 | 0.094 | 0.004 | 0.007 | 0.009 | 1.060 | 0.003 | 591 | 2.92 |
| 1.4 | 0.001 | 0.064 | 0.002 | 0.003 | 0.007 | 0.604 | 0.002 | 411 | 2.01 |
| 1.6 | 0.001 | 0.066 | 0.002 | 0.002 | 0.008 | 0.502 | 0.002 | 330 | 1.6 |
| 1.8 | 0.002 | 0.067 | 0.002 | 0.002 | 0.009 | 0.608 | 0.002 | 334 | 1.63 |
| 2.0 | 0.004 | 0.074 | 0.002 | 0.003 | 0.011 | 0.724 | 0.002 | 340 | 1.67 |
| 2.2 | 0.004 | 0.061 | 0.002 | 0.003 | 0.009 | 0.585 | 0.002 | 287 | 1.42 |
| 2.4 | 0.002 | 0.025 | 0.001 | 0.001 | 0.004 | 0.288 | 0.001 | 194 | 0.966 |
| 2.6 | 0.002 | 0.015 | 0.001 | 0.001 | 0.002 | 0.189 | 0.001 | 121 | 0.609 |
| 2.8 | 0.001 | 0.043 | 0.001 | 0.000 | 0.004 | 0.127 | 0.002 | 80.7 | 0.457 |
| 3.0 | 0.001 | 0.143 | 0.000 | 0.000 | 0.011 | 0.051 | 0.006 | 65.1 | 0.482 |
| 3.2 | 0.001 | 0.268 | 0.000 | 0.002 | 0.022 | 0.046 | 0.010 | 69.8 | 0.647 |
| 3.4 | 0.001 | 0.348 | 0.000 | 0.004 | 0.030 | 0.059 | 0.013 | 84.3 | 0.851 |
| 3.6 | 0.002 | 0.347 | 0.000 | 0.005 | 0.029 | 0.081 | 0.013 | 96.1 | 0.993 |
| 3.8 | 0.002 | 0.316 | 0.000 | 0.007 | 0.025 | 0.099 | 0.012 | 100 | 1.06 |
| 4.0 | 0.002 | 0.261 | 0.000 | 0.009 | 0.019 | 0.093 | 0.009 | 101 | 1.12 |
| 4.2 | 0.002 | 0.263 | 0.000 | 0.012 | 0.019 | 0.098 | 0.009 | 108 | 1.27 |
| 4.4 | 0.002 | 0.308 | 0.000 | 0.015 | 0.025 | 0.110 | 0.009 | 129 | 1.53 |
| 4.6 | 0.003 | 0.406 | 0.001 | 0.018 | 0.035 | 0.153 | 0.011 | 167 | 1.84 |
| 4.8 | 0.002 | 0.504 | 0.001 | 0.017 | 0.037 | 0.234 | 0.011 | 219 | 2.11 |
| 5.0 | 0.002 | 0.665 | 0.001 | 0.015 | 0.038 | 0.384 | 0.011 | 263 | 2.27 |
| 5.2 | 0.002 | 0.658 | 0.001 | 0.016 | 0.039 | 0.388 | 0.010 | 262 | 2.23 |
| 5.4 | 0.002 | 0.427 | 0.001 | 0.016 | 0.030 | 0.243 | 0.007 | 221 | 1.95 |
| 5.6 | 0.001 | 0.305 | 0.001 | 0.012 | 0.020 | 0.207 | 0.005 | 184 | 1.64 |
| 5.8 | 0.001 | 0.315 | 0.001 | 0.011 | 0.019 | 0.241 | 0.004 | 169 | 1.5 |
| 6.0 | 0.002 | 0.298 | 0.001 | 0.010 | 0.021 | 0.201 | 0.003 | 163 | 1.53 |
| 6.2 | 0.002 | 0.323 | 0.000 | 0.014 | 0.031 | 0.175 | 0.003 | 162 | 1.78 |
| 6.4 | 0.003 | 0.373 | 0.000 | 0.020 | 0.043 | 0.161 | 0.003 | 166 | 2.21 |
| 6.6 | 0.004 | 0.372 | 0.000 | 0.034 | 0.040 | 0.139 | 0.003 | 169 | 2.76 |
| 6.8 | 0.005 | 0.349 | 0.000 | 0.052 | 0.029 | 0.123 | 0.003 | 169 | 3.25 |
| 7.0 | 0.005 | 0.350 | 0.000 | 0.062 | 0.026 | 0.121 | 0.003 | 161 | 3.38 |
| 7.2 | 0.004 | 0.276 | 0.000 | 0.049 | 0.023 | 0.093 | 0.002 | 138 | 2.98 |
| 7.4 | 0.003 | 0.207 | 0.000 | 0.034 | 0.021 | 0.074 | 0.002 | 107 | 2.25 |
| 7.6 | 0.002 | 0.130 | 0.000 | 0.020 | 0.013 | 0.052 | 0.001 | 75 | 1.53 |
| 7.8 | 0.002 | 0.079 | 0.000 | 0.012 | 0.007 | 0.036 | 0.001 | 50.1 | 0.996 |
| 8.0 | 0.001 | 0.054 | 0.000 | 0.010 | 0.004 | 0.025 | 0.001 | 33 | 0.67 |
| 8.2 | 0.001 | 0.033 | 0.000 | 0.007 | 0.002 | 0.014 | 0.000 | 20.9 | 0.453 |
| 8.4 | 0.000 | 0.018 | 0.000 | 0.005 | 0.001 | 0.008 | 0.000 | 11.9 | 0.278 |
| 8.6 | 0.000 | 0.007 | 0.000 | 0.002 | 0.000 | 0.003 | 0.000 | 5.61 | 0.139 |
| 8.8 | 0.000 | 0.001 | 0.000 | 0.000 | 0.000 | 0.000 | 0.000 | 1.99 | 0.0516 |
| 19.2 | 0.003 | 0.000 | 0.000 | 0.000 | 0.000 | 0.000 | 0.000 | 79.7 | 1.53 |
| 19.4 | 0.094 | 0.000 | 0.000 | 0.000 | 0.004 | 0.006 | 0.001 | 312 | 6.01 |
| 19.6 | 0.628 | 0.000 | 0.000 | 0.003 | 0.028 | 0.038 | 0.007 | 723 | 14 |
| 19.8 | 1.218 | 0.001 | 0.000 | 0.012 | 0.054 | 0.071 | 0.014 | 1020 | 19.8 |
| 20.0 | 0.894 | 0.001 | 0.000 | 0.016 | 0.039 | 0.045 | 0.011 | 911 | 17.8 |
| 20.2 | 0.346 | 0.001 | 0.000 | 0.010 | 0.017 | 0.012 | 0.005 | 569 | 11.3 |
| 20.4 | 0.179 | 0.001 | 0.000 | 0.009 | 0.011 | 0.003 | 0.002 | 320 | 6.49 |
| 20.6 | 0.186 | 0.001 | 0.000 | 0.012 | 0.011 | 0.002 | 0.002 | 228 | 4.75 |
| 20.8 | 0.152 | 0.001 | 0.000 | 0.013 | 0.008 | 0.002 | 0.001 | 200 | 4.28 |
| 21.0 | 0.157 | 0.001 | 0.000 | 0.017 | 0.006 | 0.002 | 0.001 | 185 | 4.05 |
| 21.2 | 0.148 | 0.001 | 0.000 | 0.018 | 0.004 | 0.002 | 0.001 | 158 | 3.51 |
| 21.4 | 0.086 | 0.000 | 0.000 | 0.012 | 0.002 | 0.001 | 0.000 | 108 | 2.41 |
| 21.6 | 0.029 | 0.000 | 0.000 | 0.004 | 0.000 | 0.000 | 0.000 | 53.3 | 1.21 |
| 21.8 | 0.004 | 0.000 | 0.000 | 0.001 | 0.000 | 0.000 | 0.000 | 18.4 | 0.42 |

The peaks at 1.5 keV are below. A peak's place in LAK is the energy that has the same share of the electrons above it.

| Phase | Binding energy (eV) | In LAK (eV) | Height (b/eV per atom) | Made of |
| --- | --- | --- | --- | --- |
| Co3O4 | 0.9 ± 0.3 | 1.2 | 793 | Co d 95% |
| Co3O4 | 5.1 ± <0.1 | 5.1 | 270 | Co d 65%, O p 18%, Co p 11% |
| Co3O4 | 19.8 ± 0.6 | 20.4 | 1020 | O s 94% |

## PbO2, a competing phase

In r²SCAN, on a 8×7×6 mesh, the Fermi level is at 2.1788 eV. The settings and the last cycles are below, and then, as a sample of VASP's projections, those of the highest filled band at the first k-point. The atoms are 8 O, 4 Pb, in that order.

```
ENCUT = 500
ISMEAR = 0
SIGMA = 0.1
METAGGA = R2SCAN
LORBIT = 1
RWIGS = 0.85 1.45

       N       E                     dE             d eps       ncg     rms          rms(c)
DAV:   7    -0.283739852864E+03   -0.30856E-04   -0.84312E-06  8268   0.366E-02    0.199E-03
DAV:   8    -0.283739860822E+03   -0.79581E-05   -0.60876E-06  8296   0.349E-02
   1 F= -.28373986E+03 E0= -.28373936E+03  d E =-.100925E-02

band    57 # energy    2.11236970 # occ.  1.65275751
ion      s     py     pz     px    dxy    dyz    dz2    dxz  x2-y2  fy3x2   fxyz   fyz2    fz3   fxz2   fzx2    fx3    tot
    1  0.000  0.067  0.020  0.003  0.000  0.000  0.000  0.000  0.000  0.000  0.000  0.000  0.000  0.000  0.000  0.000  0.090
    2  0.000  0.067  0.020  0.003  0.000  0.000  0.000  0.000  0.000  0.000  0.000  0.000  0.000  0.000  0.000  0.000  0.090
    3  0.000  0.067  0.020  0.003  0.000  0.000  0.000  0.000  0.000  0.000  0.000  0.000  0.000  0.000  0.000  0.000  0.090
    4  0.000  0.067  0.020  0.003  0.000  0.000  0.000  0.000  0.000  0.000  0.000  0.000  0.000  0.000  0.000  0.000  0.090
    5  0.000  0.067  0.020  0.003  0.000  0.000  0.000  0.000  0.000  0.000  0.000  0.000  0.000  0.000  0.000  0.000  0.090
    6  0.000  0.067  0.020  0.003  0.000  0.000  0.000  0.000  0.000  0.000  0.000  0.000  0.000  0.000  0.000  0.000  0.090
    7  0.000  0.067  0.020  0.003  0.000  0.000  0.000  0.000  0.000  0.000  0.000  0.000  0.000  0.000  0.000  0.000  0.090
    8  0.000  0.067  0.020  0.003  0.000  0.000  0.000  0.000  0.000  0.000  0.000  0.000  0.000  0.000  0.000  0.000  0.090
    9  0.000  0.000  0.000  0.001  0.008  0.000  0.000  0.000  0.000  0.000  0.000  0.000  0.001  0.000  0.000  0.000  0.011
   10  0.000  0.000  0.000  0.001  0.008  0.000  0.000  0.000  0.000  0.000  0.000  0.000  0.001  0.000  0.000  0.000  0.011
   11  0.000  0.000  0.000  0.001  0.008  0.000  0.000  0.000  0.000  0.000  0.000  0.000  0.001  0.000  0.000  0.000  0.011
   12  0.000  0.000  0.000  0.001  0.008  0.000  0.000  0.000  0.000  0.000  0.000  0.000  0.001  0.000  0.000  0.000  0.011
tot    0.001  0.537  0.160  0.026  0.033  0.002  0.000  0.000  0.000  0.000  0.000  0.000  0.005  0.000  0.000  0.000  0.764
```

In LAK, on a 8×7×6 mesh, the Fermi level is at 2.3832 eV. The settings and the last cycles are below, and then, as a sample of VASP's projections, those of the highest filled band at the first k-point. The atoms are 8 O, 4 Pb, in that order.

```
ENCUT = 500
ISMEAR = 0
SIGMA = 0.1
METAGGA = LAK
LORBIT = 1
RWIGS = 0.85 1.45

       N       E                     dE             d eps       ncg     rms          rms(c)
DAV:   9     0.167858109909E+03   -0.22209E-04   -0.66328E-06  7872   0.279E-02    0.171E-03
DAV:  10     0.167858100345E+03   -0.95641E-05   -0.35904E-06  8136   0.300E-02
   1 F= 0.16785810E+03 E0= 0.16785862E+03  d E =-.103251E-02

band    57 # energy    2.31314438 # occ.  1.67787581
ion      s     py     pz     px    dxy    dyz    dz2    dxz  x2-y2  fy3x2   fxyz   fyz2    fz3   fxz2   fzx2    fx3    tot
    1  0.000  0.064  0.021  0.004  0.000  0.000  0.000  0.000  0.000  0.000  0.000  0.000  0.000  0.000  0.000  0.000  0.090
    2  0.000  0.064  0.021  0.004  0.000  0.000  0.000  0.000  0.000  0.000  0.000  0.000  0.000  0.000  0.000  0.000  0.090
    3  0.000  0.064  0.021  0.004  0.000  0.000  0.000  0.000  0.000  0.000  0.000  0.000  0.000  0.000  0.000  0.000  0.090
    4  0.000  0.064  0.021  0.004  0.000  0.000  0.000  0.000  0.000  0.000  0.000  0.000  0.000  0.000  0.000  0.000  0.090
    5  0.000  0.064  0.021  0.004  0.000  0.000  0.000  0.000  0.000  0.000  0.000  0.000  0.000  0.000  0.000  0.000  0.090
    6  0.000  0.064  0.021  0.004  0.000  0.000  0.000  0.000  0.000  0.000  0.000  0.000  0.000  0.000  0.000  0.000  0.090
    7  0.000  0.064  0.021  0.004  0.000  0.000  0.000  0.000  0.000  0.000  0.000  0.000  0.000  0.000  0.000  0.000  0.090
    8  0.000  0.064  0.021  0.004  0.000  0.000  0.000  0.000  0.000  0.000  0.000  0.000  0.000  0.000  0.000  0.000  0.090
    9  0.000  0.000  0.000  0.001  0.007  0.000  0.000  0.000  0.000  0.000  0.000  0.000  0.001  0.000  0.000  0.000  0.010
   10  0.000  0.000  0.000  0.001  0.007  0.000  0.000  0.000  0.000  0.000  0.000  0.000  0.001  0.000  0.000  0.000  0.010
   11  0.000  0.000  0.000  0.001  0.007  0.000  0.000  0.000  0.000  0.000  0.000  0.000  0.001  0.000  0.000  0.000  0.010
   12  0.000  0.000  0.000  0.001  0.007  0.000  0.000  0.000  0.000  0.000  0.000  0.000  0.001  0.000  0.000  0.000  0.010
tot    0.001  0.514  0.172  0.035  0.030  0.001  0.000  0.000  0.000  0.000  0.000  0.000  0.006  0.000  0.000  0.000  0.758
```

The filled states of r²SCAN, per eV and atom, summed from VASP's projections with a Gaussian of standard deviation 0.15 eV, and the two spectra in barns per eV and atom, are below. Rows with next to no filled states are left out.

| Binding energy (eV) | O s | O p | Pb s | Pb p | Pb d | Pb f | At 1.5 keV | At 6 keV |
| --- | --- | --- | --- | --- | --- | --- | --- | --- |
| -0.2 | 0.000 | 0.008 | 0.000 | 0.000 | 0.000 | 0.000 | 21.8 | 0.629 |
| 0.0 | 0.000 | 0.150 | 0.000 | 0.001 | 0.005 | 0.002 | 84.5 | 2.5 |
| 0.2 | 0.001 | 0.758 | 0.002 | 0.004 | 0.031 | 0.012 | 205 | 6.27 |
| 0.4 | 0.002 | 1.300 | 0.003 | 0.008 | 0.075 | 0.021 | 324 | 10.2 |
| 0.6 | 0.002 | 1.179 | 0.003 | 0.011 | 0.079 | 0.021 | 357 | 11.6 |
| 0.8 | 0.003 | 0.867 | 0.003 | 0.014 | 0.055 | 0.017 | 304 | 10.1 |
| 1.0 | 0.003 | 0.589 | 0.002 | 0.017 | 0.036 | 0.012 | 232 | 7.9 |
| 1.2 | 0.005 | 0.470 | 0.003 | 0.022 | 0.028 | 0.010 | 186 | 6.62 |
| 1.4 | 0.006 | 0.434 | 0.004 | 0.028 | 0.024 | 0.010 | 165 | 6.15 |
| 1.6 | 0.006 | 0.392 | 0.005 | 0.033 | 0.021 | 0.009 | 153 | 5.94 |
| 1.8 | 0.006 | 0.342 | 0.005 | 0.038 | 0.018 | 0.008 | 144 | 5.8 |
| 2.0 | 0.006 | 0.317 | 0.004 | 0.041 | 0.016 | 0.008 | 140 | 5.84 |
| 2.2 | 0.007 | 0.305 | 0.005 | 0.045 | 0.016 | 0.007 | 144 | 6.19 |
| 2.4 | 0.008 | 0.335 | 0.007 | 0.055 | 0.018 | 0.008 | 152 | 6.73 |
| 2.6 | 0.008 | 0.328 | 0.007 | 0.061 | 0.016 | 0.008 | 158 | 7.18 |
| 2.8 | 0.008 | 0.327 | 0.007 | 0.068 | 0.016 | 0.007 | 163 | 7.55 |
| 3.0 | 0.008 | 0.322 | 0.008 | 0.072 | 0.016 | 0.007 | 167 | 7.94 |
| 3.2 | 0.008 | 0.343 | 0.009 | 0.082 | 0.015 | 0.007 | 170 | 8.21 |
| 3.4 | 0.007 | 0.330 | 0.009 | 0.084 | 0.013 | 0.007 | 164 | 8.09 |
| 3.6 | 0.005 | 0.288 | 0.008 | 0.079 | 0.011 | 0.006 | 151 | 7.61 |
| 3.8 | 0.004 | 0.257 | 0.008 | 0.076 | 0.010 | 0.005 | 135 | 6.93 |
| 4.0 | 0.004 | 0.222 | 0.007 | 0.070 | 0.008 | 0.004 | 111 | 5.82 |
| 4.2 | 0.003 | 0.134 | 0.007 | 0.044 | 0.005 | 0.002 | 78.3 | 4.15 |
| 4.4 | 0.003 | 0.050 | 0.008 | 0.016 | 0.002 | 0.001 | 47.1 | 2.56 |
| 4.6 | 0.003 | 0.022 | 0.013 | 0.005 | 0.001 | 0.001 | 29.3 | 1.65 |
| 4.8 | 0.003 | 0.016 | 0.012 | 0.004 | 0.001 | 0.000 | 23.8 | 1.38 |
| 5.0 | 0.003 | 0.014 | 0.014 | 0.003 | 0.001 | 0.000 | 26.3 | 1.56 |
| 5.2 | 0.005 | 0.023 | 0.023 | 0.004 | 0.001 | 0.001 | 34.4 | 2.05 |
| 5.4 | 0.007 | 0.028 | 0.031 | 0.004 | 0.001 | 0.001 | 43.6 | 2.6 |
| 5.6 | 0.007 | 0.028 | 0.033 | 0.004 | 0.002 | 0.001 | 52.6 | 3.14 |
| 5.8 | 0.009 | 0.035 | 0.044 | 0.005 | 0.002 | 0.001 | 64.4 | 3.86 |
| 6.0 | 0.010 | 0.041 | 0.053 | 0.005 | 0.003 | 0.001 | 80 | 4.81 |
| 6.2 | 0.012 | 0.051 | 0.069 | 0.006 | 0.004 | 0.001 | 97 | 5.87 |
| 6.4 | 0.014 | 0.061 | 0.085 | 0.006 | 0.005 | 0.001 | 111 | 6.8 |
| 6.6 | 0.013 | 0.059 | 0.087 | 0.005 | 0.005 | 0.001 | 122 | 7.62 |
| 6.8 | 0.012 | 0.067 | 0.103 | 0.006 | 0.005 | 0.001 | 141 | 8.94 |
| 7.0 | 0.014 | 0.089 | 0.142 | 0.007 | 0.005 | 0.002 | 166 | 10.8 |
| 7.2 | 0.013 | 0.105 | 0.172 | 0.007 | 0.006 | 0.001 | 184 | 12.1 |
| 7.4 | 0.011 | 0.104 | 0.175 | 0.007 | 0.006 | 0.001 | 173 | 11.5 |
| 7.6 | 0.006 | 0.066 | 0.114 | 0.003 | 0.004 | 0.001 | 129 | 8.67 |
| 7.8 | 0.003 | 0.033 | 0.060 | 0.001 | 0.002 | 0.001 | 79.1 | 5.34 |
| 8.0 | 0.001 | 0.019 | 0.035 | 0.000 | 0.001 | 0.000 | 41.4 | 2.82 |
| 8.2 | 0.000 | 0.005 | 0.010 | 0.000 | 0.000 | 0.000 | 17.8 | 1.22 |
| 8.4 | 0.000 | 0.001 | 0.001 | 0.000 | 0.000 | 0.000 | 5.48 | 0.379 |
| 13.0 | 0.000 | 0.000 | 0.000 | 0.000 | 0.001 | 0.000 | 65.8 | 2.5 |
| 13.2 | 0.008 | 0.000 | 0.000 | 0.000 | 0.020 | 0.000 | 270 | 10.2 |
| 13.4 | 0.054 | 0.001 | 0.002 | 0.001 | 0.143 | 0.000 | 679 | 25.8 |
| 13.6 | 0.115 | 0.004 | 0.004 | 0.003 | 0.311 | 0.001 | 1130 | 43 |
| 13.8 | 0.124 | 0.005 | 0.004 | 0.004 | 0.353 | 0.001 | 1390 | 53.2 |
| 14.0 | 0.113 | 0.006 | 0.005 | 0.004 | 0.348 | 0.001 | 1470 | 56.2 |
| 14.2 | 0.100 | 0.006 | 0.005 | 0.004 | 0.345 | 0.001 | 1490 | 57.2 |
| 14.4 | 0.093 | 0.007 | 0.006 | 0.005 | 0.370 | 0.001 | 1540 | 59.4 |
| 14.6 | 0.077 | 0.006 | 0.005 | 0.004 | 0.361 | 0.001 | 1810 | 70.3 |
| 14.8 | 0.067 | 0.007 | 0.004 | 0.004 | 0.453 | 0.001 | 3000 | 118 |
| 15.0 | 0.070 | 0.009 | 0.004 | 0.005 | 1.068 | 0.001 | 6180 | 245 |
| 15.2 | 0.050 | 0.013 | 0.004 | 0.003 | 3.139 | 0.001 | 10600 | 421 |
| 15.4 | 0.026 | 0.029 | 0.004 | 0.002 | 4.390 | 0.000 | 12500 | 496 |
| 15.6 | 0.013 | 0.037 | 0.002 | 0.002 | 2.698 | 0.000 | 9600 | 381 |
| 15.8 | 0.003 | 0.014 | 0.001 | 0.000 | 0.731 | 0.000 | 4750 | 189 |
| 16.0 | 0.000 | 0.001 | 0.000 | 0.000 | 0.059 | 0.000 | 1490 | 59.1 |
| 16.2 | 0.000 | 0.000 | 0.000 | 0.000 | 0.001 | 0.000 | 285 | 11.3 |
| 17.4 | 0.006 | 0.000 | 0.000 | 0.000 | 0.001 | 0.000 | 85.7 | 2.44 |
| 17.6 | 0.088 | 0.000 | 0.001 | 0.004 | 0.013 | 0.001 | 295 | 8.53 |
| 17.8 | 0.355 | 0.001 | 0.005 | 0.017 | 0.062 | 0.005 | 667 | 19.7 |
| 18.0 | 0.568 | 0.002 | 0.009 | 0.026 | 0.131 | 0.007 | 1080 | 32.8 |
| 18.2 | 0.622 | 0.002 | 0.013 | 0.024 | 0.197 | 0.007 | 1420 | 44.3 |
| 18.4 | 0.624 | 0.002 | 0.018 | 0.018 | 0.244 | 0.005 | 1650 | 52.6 |
| 18.6 | 0.705 | 0.002 | 0.031 | 0.015 | 0.299 | 0.004 | 1670 | 54.1 |
| 18.8 | 0.585 | 0.001 | 0.037 | 0.009 | 0.232 | 0.002 | 1330 | 42.9 |
| 19.0 | 0.224 | 0.000 | 0.022 | 0.003 | 0.066 | 0.001 | 727 | 23.4 |
| 19.2 | 0.038 | 0.000 | 0.005 | 0.000 | 0.006 | 0.000 | 258 | 8.22 |
| 19.4 | 0.003 | 0.000 | 0.000 | 0.000 | 0.000 | 0.000 | 58 | 1.82 |

The peaks at 1.5 keV are below. A peak's place in LAK is the energy that has the same share of the electrons above it.

| Phase | Binding energy (eV) | In LAK (eV) | Height (b/eV per atom) | Made of |
| --- | --- | --- | --- | --- |
| PbO2 | 0.6 ± <0.1 | 0.6 | 357 | Pb d 72%, O p 24% |
| PbO2 | 3.2 ± <0.1 | 3.2 | 170 | Pb p 41%, Pb d 34%, O p 16% |
| PbO2 | 7.2 ± 0.1 | 7.1 | 184 | Pb s 73%, Pb d 12% |
| PbO2 | 15.4 ± 0.2 | 15.6 | 12500 | Pb d 100% |
| PbO2 | 18.5 ± 0.4 | 18.9 | 1700 | Pb d 57%, O s 41% |

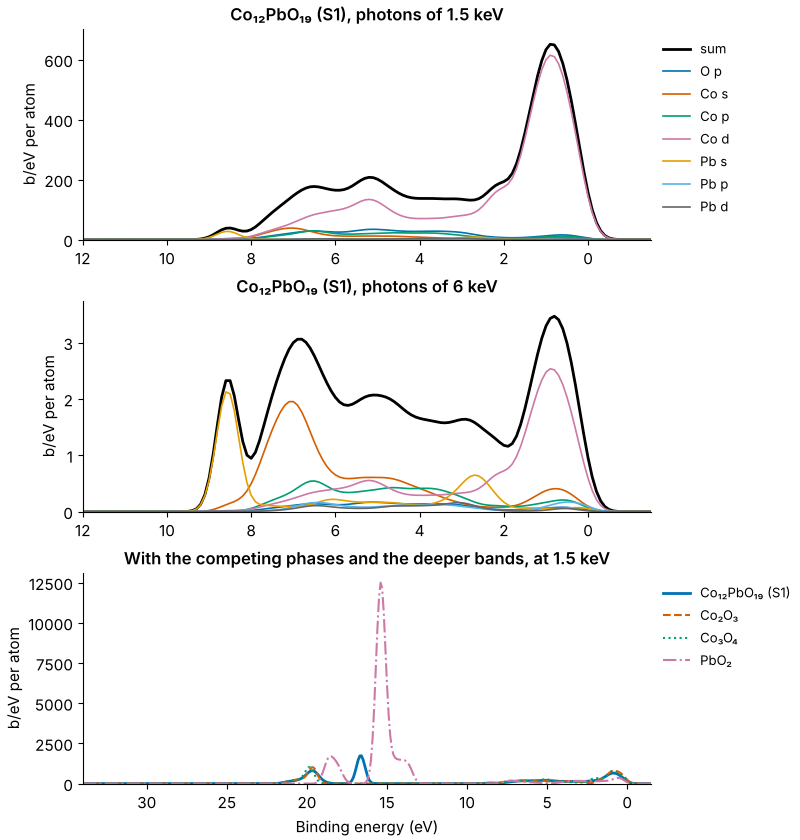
The valence photoemission of Co12PbO19 (S1) in r²SCAN without spin–orbit coupling, by orbital at two photon energies, and beside its competing phases. Each crystal's energies are counted from its own valence top, or Fermi level if it has no gap, and lines are drawn 0.6 eV wide. The first two panels are scaled to the upper band, so a deeper peak may run off them.

## Wall times

Each is the whole time from the start to the converged result. Like runs can differ several times over from one machine to another.

```
VASP, r²SCAN, valence states, Co12PbO19 (S1), 64 atoms, 500 eV, 8×8×2 k-points: 106.2 min on 60 virtual CPU cores (AMD EPYC)
VASP, r²SCAN, valence states, Co2O3, 10 atoms, 500 eV, 7×7×6 k-points: 1.1 min on 16 virtual CPU cores (Intel(R) Xeon(R) Processor)
VASP, LAK, valence states, Co2O3, 10 atoms, 500 eV, 7×7×6 k-points: 1.4 min on 16 virtual CPU cores (AMD EPYC)
VASP, r²SCAN, valence states, Co3O4, 14 atoms, 500 eV, 6×6×6 k-points: 2.1 min on 16 virtual CPU cores (AMD EPYC)
VASP, LAK, valence states, Co3O4, 14 atoms, 500 eV, 6×6×6 k-points: 3.0 min on 16 virtual CPU cores (AMD EPYC)
VASP, r²SCAN, valence states, PbO2, 12 atoms, 500 eV, 8×7×6 k-points: 1.6 min on 16 virtual CPU cores (AMD EPYC)
VASP, LAK, valence states, PbO2, 12 atoms, 500 eV, 8×7×6 k-points: 4.5 min on 16 virtual CPU cores (AMD EPYC)
```
